# The statistical mechanics of Li4Fe2SnBr14

The nominal charges in Li4Fe2SnBr14 are Li +1, Fe +3, Sn +4 and Br -1. This works out the orderings within each of its polymorphs, which polymorph is lowest at each temperature, and whether it would split into other compounds. These energies come from a learned interatomic potential, not from DFT, and are for static structures at zero pressure. Heights are in meV per atom above the lowest state that the search found. A structure is given by its space group, its conventional cell in Å and degrees, and one atom of each site, with its Wyckoff position and fractional coordinates. Wave vectors and meshes refer to the primitive cell that was calculated, which isn't always the one printed. An atom's neighbours are those within 1.2 times the distance of its nearest, with each distance scaled by the two atoms' covalent radii, and any within the sum of those radii.

## Exchanges

The energy in eV to exchange two atoms and relax, from the cheapest to the dearest exchange tried:
In S1, in a cell of 42 atoms: Li with Fe, 0.48 to 1.21; Li with Sn, 2.19 to 3.67; Fe with Sn, 0.60 to 0.61.
In S6, in a cell of 42 atoms: Li with Fe, 0.31 to 2.04; Li with Sn, 0.91 to 4.90; Fe with Sn, 0.70 to 1.00.
In S18, in a cell of 42 atoms: Li with Fe, 0.55 to 1.26; Li with Sn, 2.16 to 3.68; Fe with Sn, 0.67.

## Framework F1

Framework F1 was taken from state S1. In its cell of 42 atoms, Li, Fe and Sn share sites, which gives 45045 arrangements. With the shared sites taken as alike it has space group P-3m1, and 28 symmetry operations map the cell on itself. Symmetry leaves 1665 distinct ones, and all were relaxed. In 6 the atoms left the framework as they relaxed.

At 300 K, kT = 0.02585 eV. For F1, the 10 largest terms g exp(−ΔE/kT), with ΔE in eV for the cell of 42 atoms above its lowest ordering, and g the number of arrangements that an ordering stands for:
7 × exp(−0.0000/0.02585) = 7
28 × exp(−0.3908/0.02585) = 7.618e-06
14 × exp(−0.3814/0.02585) = 5.49e-06
14 × exp(−0.4296/0.02585) = 8.489e-07
28 × exp(−0.4844/0.02585) = 2.038e-07
28 × exp(−0.5300/0.02585) = 3.502e-08
28 × exp(−0.5608/0.02585) = 1.063e-08
28 × exp(−0.5961/0.02585) = 2.706e-09
28 × exp(−0.6077/0.02585) = 1.731e-09
14 × exp(−0.6082/0.02585) = 8.501e-10
The other 1655 orderings add 6.737e-10.
Z = 7, so F = −kT ln Z = -0.0503 eV for the cell, or -1.20 meV/atom. The mean ΔE is 0.0000 eV, so S = ln Z + ⟨ΔE⟩/kT = 1.946 + 0.000 = 1.946 k for the cell, against ln 45045 = 10.715 k for a random arrangement.

The lowest ordering of F1:
P-1; a 6.485, b 7.239, c 11.742, α 88.7, β 74.0, γ 89.9
Li 2i 0.927 0.853 0.647
Li 2i 0.358 0.712 0.785
Fe 2i 0.210 0.420 0.080
Sn 1f 0.500 0.000 0.500
Br 2i 0.630 0.688 0.568
Br 2i 0.491 0.398 0.869
Br 2i 0.959 0.469 0.275
Br 2i 0.212 0.825 0.430
Br 2i 0.765 0.967 0.290
Br 2i 0.336 0.122 0.136
Br 2i 0.074 0.731 0.002
Li has 6 Br at 2.65–2.72 Å; Fe has 6 Br at 2.44–2.66 Å; Sn has 6 Br at 2.58–2.60 Å.
Volume 25.22 Å³/atom. Energy 0.0 meV/atom.

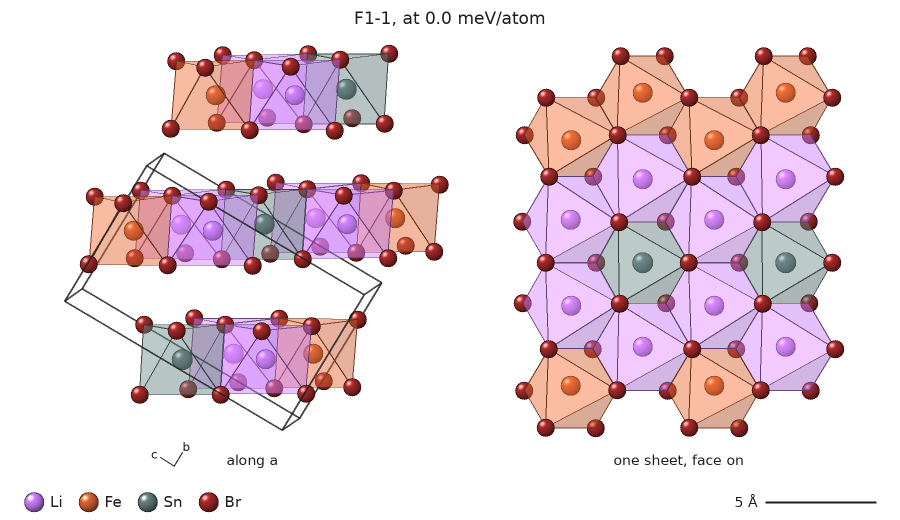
F1-1, at 0.0 meV/atom, seen along a (left) and as one sheet, face on (right), with its conventional cell outlined. Polyhedra are drawn round Li, Fe and Sn.

The special quasirandom structure of F1, relaxed:
P1; a 9.798, b 9.897, c 12.041, α 98.1, β 101.9, γ 98.6
Li 0.878 0.421 0.030
Li 0.106 0.759 0.180
Li 0.439 0.730 0.827
Li 0.140 0.594 0.958
Li 0.331 0.920 0.085
Li 0.289 0.118 0.314
Li 0.532 0.286 0.207
Li 0.927 0.227 0.798
Fe 0.632 0.122 0.989
Fe 0.706 0.854 0.656
Fe 0.486 0.483 0.500
Fe 0.226 0.378 0.664
Sn 0.776 0.635 0.343
Sn 0.012 0.010 0.497
Br 0.050 0.749 0.435
Br 0.459 0.738 0.559
Br 0.114 0.512 0.148
Br 0.426 0.994 0.858
Br 0.174 0.603 0.702
Br 0.340 0.885 0.297
Br 0.274 0.096 0.575
Br 0.985 0.935 0.694
Br 0.503 0.559 0.293
Br 0.717 0.781 0.832
Br 0.793 0.712 0.158
Br 0.597 0.354 0.010
Br 0.875 0.139 0.986
Br 0.231 0.410 0.443
Br 0.549 0.265 0.435
Br 0.957 0.254 0.568
Br 0.627 0.048 0.165
Br 0.882 0.460 0.834
Br 0.666 0.084 0.677
Br 0.837 0.401 0.306
Br 0.767 0.602 0.561
Br 0.492 0.437 0.701
Br 0.007 0.062 0.299
Br 0.216 0.296 0.836
Br 0.286 0.187 0.130
Br 0.075 0.830 0.991
Br 0.409 0.677 0.008
Br 0.731 0.899 0.425
Li has 3 to 5 Br at 2.37–2.89 Å (uncounted ones from 2.89); Fe has 4 to 6 Br at 2.32–2.74 Å (uncounted ones from 2.80); Sn has 6 Br at 2.48–2.79 Å.
Volume 26.47 Å³/atom. Energy +91.7 meV/atom.

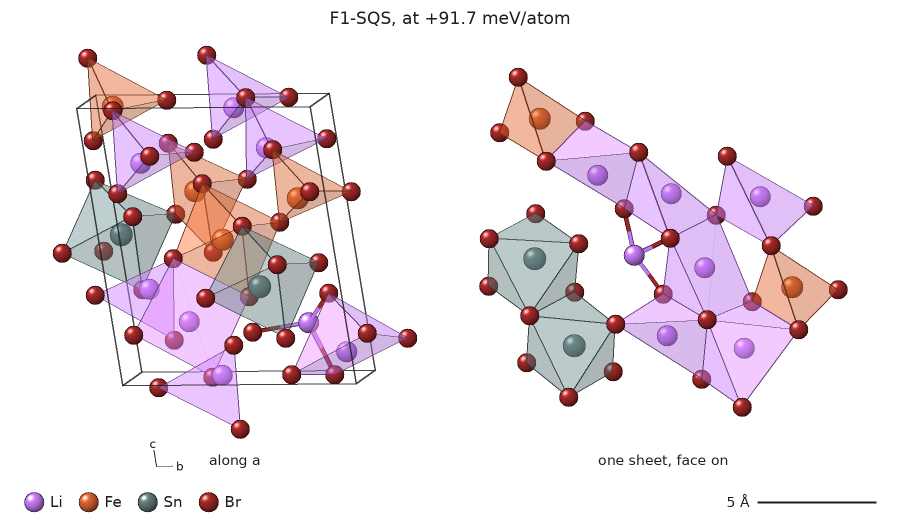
F1-SQS, at +91.7 meV/atom, seen along a (left) and as one sheet, face on (right), with its conventional cell outlined. Polyhedra are drawn round Li, Fe and Sn where four to nine neighbours enclose it.

## Framework F2

Framework F2 was taken from state S6. In its cell of 42 atoms, Li and Fe share sites, which gives 495 arrangements. With the shared sites taken as alike it has space group P-1, and 2 symmetry operations map the cell on itself. Symmetry leaves 255 distinct ones, and all were relaxed. In 6 the atoms left the framework as they relaxed.

At 300 K, kT = 0.02585 eV. For F2, the 10 largest terms g exp(−ΔE/kT), with ΔE in eV for the cell of 42 atoms above its lowest ordering, and g the number of arrangements that an ordering stands for:
1 × exp(−0.0000/0.02585) = 1
2 × exp(−0.3113/0.02585) = 1.177e-05
2 × exp(−0.3169/0.02585) = 9.48e-06
2 × exp(−0.4171/0.02585) = 1.968e-07
2 × exp(−0.6062/0.02585) = 1.309e-10
1 × exp(−0.6038/0.02585) = 7.19e-11
1 × exp(−0.6068/0.02585) = 6.407e-11
2 × exp(−0.7001/0.02585) = 3.467e-12
2 × exp(−0.7051/0.02585) = 2.862e-12
2 × exp(−0.7125/0.02585) = 2.147e-12
The other 245 orderings add 1.915e-12.
Z = 1, so F = −kT ln Z = 0.0000 eV for the cell, or 0.00 meV/atom. The mean ΔE is 0.0000 eV, so S = ln Z + ⟨ΔE⟩/kT = 0.000 + 0.000 = 0.000 k for the cell, against ln 495 = 6.205 k for a random arrangement.

The lowest ordering of F2:
P-1; a 6.484, b 12.526, c 13.656, α 97.1, β 103.7, γ 94.9
Li 2i 0.296 0.251 0.674
Li 2i 0.990 0.749 0.893
Li 2i 0.559 0.750 0.032
Li 2i 0.726 0.250 0.536
Fe 2i 0.422 0.749 0.759
Fe 2i 0.159 0.250 0.402
Sn 2i 0.868 0.251 0.821
Br 2i 0.934 0.129 0.666
Br 2i 0.203 0.866 0.630
Br 2i 0.197 0.628 0.023
Br 2i 0.609 0.628 0.867
Br 2i 0.221 0.373 0.839
Br 2i 0.515 0.130 0.804
Br 2i 0.062 0.633 0.726
Br 2i 0.654 0.872 0.491
Br 2i 0.359 0.871 0.900
Br 2i 0.767 0.864 0.759
Br 2i 0.903 0.629 0.456
Br 2i 0.503 0.367 0.403
Br 2i 0.931 0.872 0.057
Br 2i 0.667 0.372 0.698
Li has 6 Br at 2.65–2.73 Å; Fe has 6 Br at 2.44–2.66 Å; Sn has 6 Br at 2.58–2.60 Å.
Volume 25.27 Å³/atom. Energy +0.4 meV/atom.

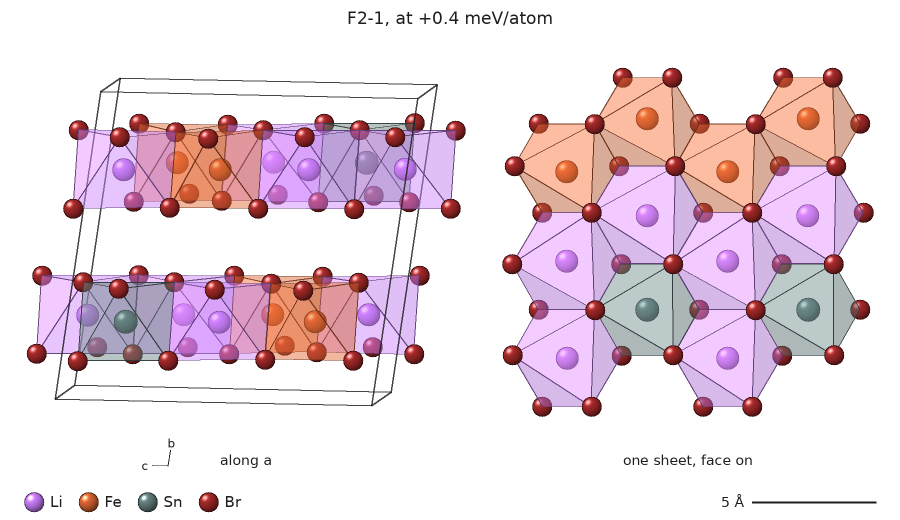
F2-1, at +0.4 meV/atom, seen along a (left) and as one sheet, face on (right), with its conventional cell outlined. Polyhedra are drawn round Li, Fe and Sn.

The special quasirandom structure of F2, relaxed:
P1; a 6.529, b 12.642, c 13.643, α 97.1, β 103.1, γ 94.8
Li 0.295 0.255 0.671
Li 0.422 0.744 0.731
Li 0.156 0.254 0.391
Li 0.256 0.707 0.482
Li 0.450 0.249 0.972
Li 0.787 0.715 0.590
Li 0.022 0.251 0.117
Li 0.697 0.754 0.347
Fe 0.984 0.752 0.872
Fe 0.556 0.754 0.030
Fe 0.721 0.255 0.522
Fe 0.582 0.253 0.239
Sn 0.873 0.251 0.823
Sn 0.125 0.754 0.187
Br 0.932 0.133 0.660
Br 0.272 0.881 0.610
Br 0.196 0.636 0.020
Br 0.652 0.638 0.883
Br 0.789 0.133 0.378
Br 0.223 0.371 0.838
Br 0.524 0.132 0.806
Br 0.387 0.373 0.131
Br 0.062 0.631 0.742
Br 0.600 0.872 0.503
Br 0.342 0.868 0.914
Br 0.804 0.873 0.776
Br 0.393 0.143 0.521
Br 0.806 0.373 0.976
Br 0.889 0.629 0.440
Br 0.526 0.371 0.408
Br 0.252 0.137 0.235
Br 0.657 0.130 0.099
Br 0.766 0.634 0.154
Br 0.925 0.871 0.051
Br 0.470 0.604 0.598
Br 0.046 0.881 0.327
Br 0.077 0.130 0.941
Br 0.924 0.367 0.266
Br 0.672 0.372 0.697
Br 0.058 0.368 0.551
Br 0.322 0.628 0.294
Br 0.478 0.870 0.191
Li has 4 to 6 Br at 2.41–2.88 Å (uncounted ones from 2.91); Fe has 5 or 6 Br at 2.36–2.83 Å (uncounted ones from 2.83); Sn has 6 Br at 2.51–2.71 Å.
Volume 25.74 Å³/atom. Energy +60.4 meV/atom.

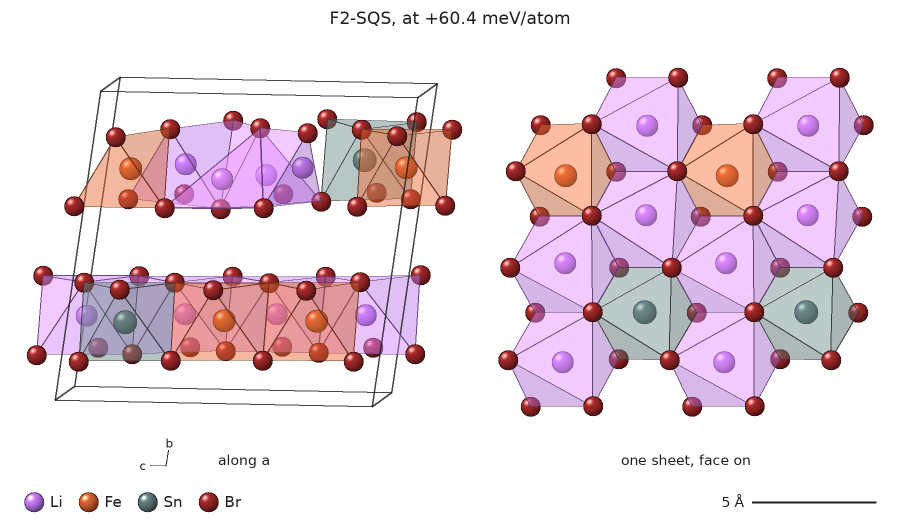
F2-SQS, at +60.4 meV/atom, seen along a (left) and as one sheet, face on (right), with its conventional cell outlined. Polyhedra are drawn round Li, Fe and Sn.

## Framework F3

Framework F3 was taken from state S18. In its cell of 42 atoms, Li and Fe share sites, which gives 495 arrangements. With the shared sites taken as alike it has space group C2/m, and 4 symmetry operations map the cell on itself. Symmetry leaves 135 distinct ones, and all were relaxed. In 2 the atoms left the framework as they relaxed.

At 300 K, kT = 0.02585 eV. For F3, the 10 largest terms g exp(−ΔE/kT), with ΔE in eV for the cell of 42 atoms above its lowest ordering, and g the number of arrangements that an ordering stands for:
1 × exp(−0.0000/0.02585) = 1
4 × exp(−0.5518/0.02585) = 2.153e-09
2 × exp(−0.6518/0.02585) = 2.249e-11
4 × exp(−0.7218/0.02585) = 2.993e-12
4 × exp(−0.7243/0.02585) = 2.72e-12
1 × exp(−0.8216/0.02585) = 1.576e-14
4 × exp(−1.0566/0.02585) = 7.102e-18
4 × exp(−1.0802/0.02585) = 2.85e-18
2 × exp(−1.1232/0.02585) = 2.704e-19
4 × exp(−1.2120/0.02585) = 1.741e-20
The other 125 orderings add 0.
Z = 1, so F = −kT ln Z = 0.0000 eV for the cell, or 0.00 meV/atom. The mean ΔE is 0.0000 eV, so S = ln Z + ⟨ΔE⟩/kT = 0.000 + 0.000 = 0.000 k for the cell, against ln 495 = 6.205 k for a random arrangement.

The lowest ordering of F3:
P-1; a 6.481, b 6.536, c 13.659, α 85.6, β 76.3, γ 71.0
Li 2i 0.426 0.501 0.647
Li 2i 0.143 0.500 0.214
Fe 2i 0.710 0.500 0.080
Sn 1g 0.000 0.500 0.500
Br 2i 0.171 0.256 0.639
Br 2i 0.246 0.740 0.500
Br 2i 0.690 0.744 0.639
Br 2i 0.415 0.743 0.205
Br 2i 0.881 0.256 0.205
Br 2i 0.967 0.731 0.064
Br 2i 0.469 0.269 0.064
Li has 6 Br at 2.66–2.71 Å; Fe has 6 Br at 2.45–2.65 Å; Sn has 6 Br at 2.58–2.60 Å.
Volume 25.31 Å³/atom. Energy +0.7 meV/atom.

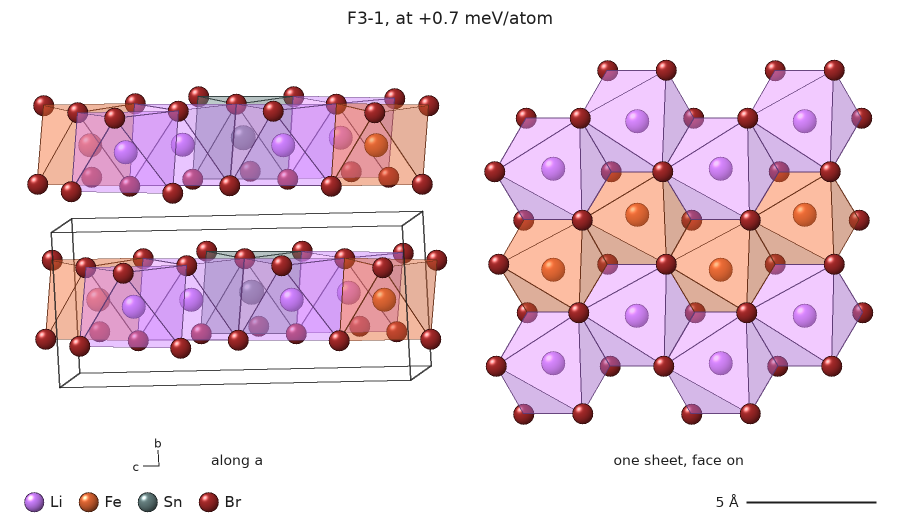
F3-1, at +0.7 meV/atom, seen along a (left) and as one sheet, face on (right), with its conventional cell outlined. Polyhedra are drawn round Li, Fe and Sn.

The special quasirandom structure of F3, relaxed:
P1; a 7.738, b 10.307, c 14.412, α 79.7, β 82.1, γ 89.9
Li 0.952 0.452 0.680
Li 0.090 0.620 0.051
Li 0.898 0.401 0.897
Li 0.156 0.649 0.815
Li 0.465 0.967 0.634
Li 0.541 0.039 0.347
Li 0.637 0.094 0.070
Li 0.675 0.192 0.823
Fe 0.040 0.535 0.350
Fe 0.826 0.321 0.191
Fe 0.330 0.833 0.200
Fe 0.404 0.907 0.870
Sn 0.744 0.247 0.504
Sn 0.251 0.749 0.506
Br 0.959 0.216 0.623
Br 0.772 0.504 0.487
Br 0.236 0.501 0.488
Br 0.976 0.720 0.626
Br 0.039 0.779 0.363
Br 0.834 0.559 0.231
Br 0.303 0.570 0.232
Br 0.104 0.849 0.104
Br 0.098 0.357 0.092
Br 0.896 0.640 0.933
Br 0.877 0.145 0.940
Br 0.674 0.432 0.781
Br 0.180 0.425 0.780
Br 0.035 0.287 0.362
Br 0.467 0.709 0.623
Br 0.255 0.999 0.492
Br 0.748 0.003 0.491
Br 0.469 0.230 0.621
Br 0.565 0.292 0.359
Br 0.328 0.061 0.221
Br 0.822 0.083 0.222
Br 0.605 0.364 0.096
Br 0.600 0.831 0.103
Br 0.385 0.097 0.940
Br 0.393 0.678 0.933
Br 0.188 0.932 0.768
Br 0.673 0.937 0.768
Br 0.506 0.778 0.360
Li has 4 to 6 Br at 2.41–2.89 Å (uncounted ones from 2.98); Fe has 4 to 6 Br at 2.34–2.80 Å (uncounted ones from 2.90); Sn has 6 Br at 2.52–2.80 Å.
Volume 26.66 Å³/atom. Energy +62.7 meV/atom.

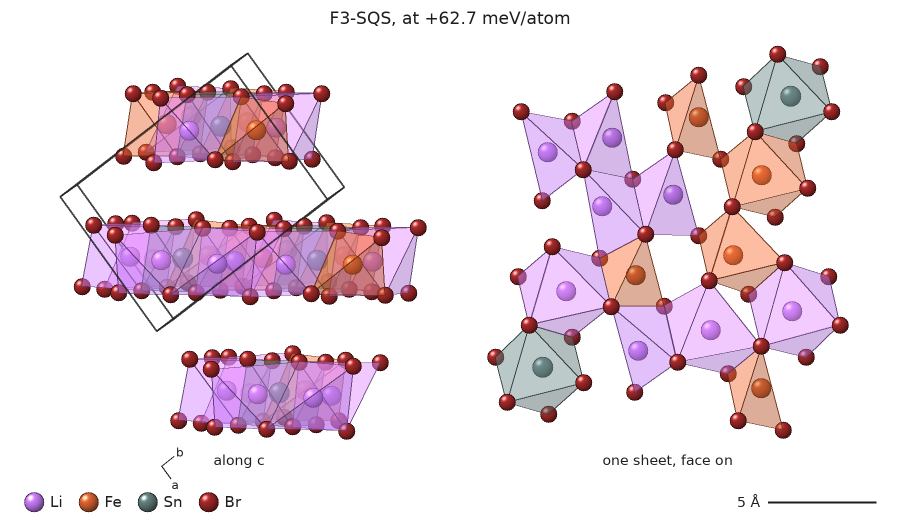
F3-SQS, at +62.7 meV/atom, seen along c (left) and as one sheet, face on (right), with its conventional cell outlined. Polyhedra are drawn round Li, Fe and Sn.

## Competing phases

100 phases of these elements were relaxed in the same potential. They are known or predicted structures, some with an element swapped. The lowest mixture of them with the composition Li4Fe2SnBr14, by shares of the atoms, with formation energies in eV per atom:
0.3810 of FeBr3 (R-3), -0.6772
0.1905 of LiBr (Fm-3m), -1.7931
0.4286 of Li2SnBr6 (P-31m), -1.2285
The mixture's formation energy is -1.1260 and that of the lowest state of Li4Fe2SnBr14 is -1.1258 eV per atom, so the crystal lies 0.2 meV/atom above the mixture at 0 K, without zero-point energy. At 0 K in this potential, Li4Fe2SnBr14 is unstable against decomposition into FeBr3, LiBr and Li2SnBr6. A competing phase that the list lacks would raise that height.

Other phases, with the space group that each started in, its formation energy in eV per atom and its height in meV per atom above that mixture's plane, which isn't unique, as the mixture has fewer phases than elements:
FeBr2 (R-3m) -0.833, 0
FeBr2 (C2/m) -0.833, 0
FeBr2 (P-3m1) -0.833, 0
Li2FeBr4 (Cmmm) -1.381, +1
FeBr3 (P312) -0.676, +1
FeBr2 (Fd-3m) -0.832, +1
Li6FeBr8 (Fm-3m) -1.600, +1
SnBr4 (P21/c) -0.775, +2
SnBr4 (Pa-3) -0.775, +2
LiBr (P63mc) -1.790, +3
LiFeBr4 (P21/c) -1.043, +6
Li2FeBr4 (Imma) -1.373, +8
LiBr (P63/mmc) -1.781, +12
LiFeBr4 (I-4) -1.035, +14
SnBr4 (P-43m) -0.762, +15
Fe3Br8 (C2/m) -0.695, +25
Li2SnBr6 (P21/c) -1.187, +42
LiFe2Br6 (C2/c) -0.932, +46
Li2FeBr4 (Cm) -1.335, +47
FeBr3 (P21/c) -0.628, +49
Fe5Br12 (P1) -0.704, +56
FeBr3 (P1) -0.621, +57
Fe2SnBr8 (C2/m) -0.698, +110
LiFe2Br8 (C2/m) -0.724, +114
Sn2Br13 (P-1) -0.443, +144
LiBr3 (R-3m) -0.827, +174
Li2SnBr4 (C2/m) -1.336, +184
FeBr4 (Pbca) -0.394, +190
LiBr7 (P-1) -0.407, +198
SnBr3 (C2/m) -0.711, +207
Br2 (Cmce) 0.000, +209
LiSnBr3 (Pnma) -1.201, +209
LiSnBr3 (R3c) -1.197, +213
LiSnBr3 (R3m) -1.176, +235
Br2 (Fddd) 0.056, +264
Li2Sn3Br8 (C2/m) -1.075, +276
SnBr2 (Pnma) -0.846, +309
SnBr2 (P63/m) -0.842, +313
SnBr2 (C2/c) -0.838, +317
SnBr2 (C2/m) -0.832, +323
Br2 (Immm) 0.234, +443
Br2 (Pm-3m) 0.758, +967
Fe (Im-3m) 0.000, +2082
Fe (I4/mmm) 0.000, +2082
Fe (Fmmm) 0.000, +2082
Fe (Fm-3m) 0.152, +2234
Fe5Sn (P-3m1) 0.016, +2260
Fe13Sn3 (Pm-3m) 0.023, +2286
Fe3Sn (P63/mmc) 0.010, +2334
Fe3Sn (Pm-3m) 0.045, +2368
Fe3Sn2 (R-3m) -0.006, +2463
FeSn (P6/mmm) -0.014, +2552
Li7Sn3 (P21/m) -0.436, +2842
Li5Sn2 (R-3m) -0.438, +2845
Li2Sn (Cmcm) -0.423, +2845
Li13Sn5 (P-3m1) -0.441, +2845
Li8Sn3 (R-3m) -0.440, +2848
LiSn (P2/m) -0.353, +2859
LiSn (I41/amd) -0.350, +2863
Li3Sn2 (Cmcm) -0.383, +2863
Li3Sn (R-3m) -0.431, +2864
Li9Sn4 (P63/mmc) -0.411, +2865
LiSn (C2/m) -0.343, +2869
Li4Sn3 (Immm) -0.367, +2870
Li5Sn3 (I4/mmm) -0.381, +2873
LiSn (Pm-3m) -0.333, +2880
Li5Sn4 (C2/m) -0.349, +2882
Li3Sn (Fm-3m) -0.411, +2884
Li11Sn6 (Cmcm) -0.377, +2884
Li13Sn4 (Pbam) -0.411, +2889
Li7Sn2 (P-3m1) -0.413, +2891
Li7Sn2 (Cmmm) -0.411, +2893
Li15Sn4 (I-43d) -0.406, +2902
Li2Sn3 (P4/mmm) -0.275, +2905
Li2Sn (R-3m) -0.362, +2906
Li7Sn2 (Pbam) -0.386, +2918
Li17Sn4 (F-43m) -0.390, +2924
Li4Sn (R-3m) -0.383, +2929
Li3Sn4 (R-3m) -0.259, +2931
LiSn2 (P4/mmm) -0.220, +2938
Li4Sn5 (C2/m) -0.253, +2941
Li3Sn5 (Cmmm) -0.229, +2943
Li2Sn5 (P4/mbm) -0.199, +2943
LiSn2 (C2/m) -0.200, +2958
Li5Sn (P6/mmm) -0.309, +3014
Sn (Fd-3m) 0.000, +3048
Sn (I41/amd) 0.037, +3085
Li7Sn (Fmmm) -0.228, +3109
Sn (Pm-3n) 0.063, +3111
Sn (I4/mmm) 0.085, +3134
Li8Sn (I4/mmm) -0.173, +3167
Li15Sn (P-6m2) -0.090, +3267
Li (P63/mmc) 0.000, +3377
Li (R-3m) 0.000, +3377
Li (Fm-3m) 0.001, +3378
Li (Im-3m) 0.002, +3379

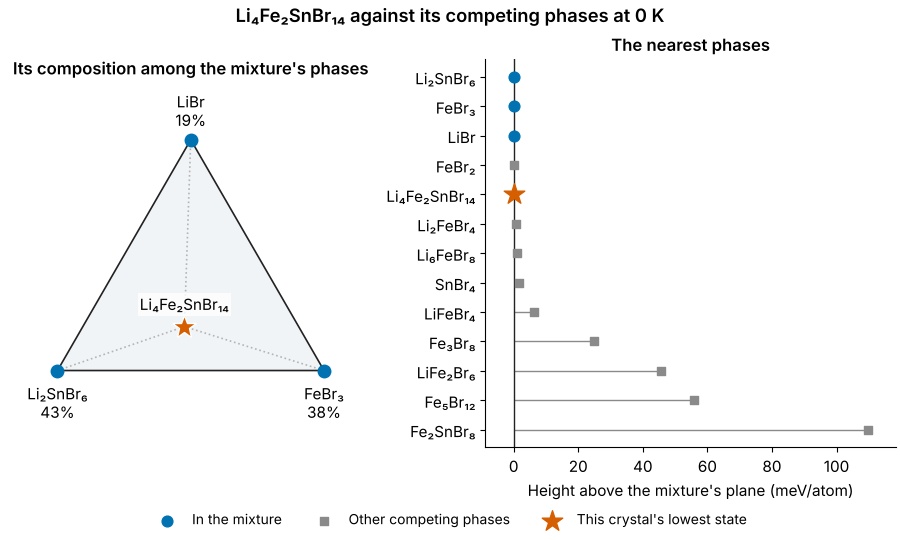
At 0 K the lowest state of Li4Fe2SnBr14 lies 0.2 meV/atom above the lowest mixture of the competing phases that were tried, which by shares of the atoms is 43% Li2SnBr6, 38% FeBr3 and 19% LiBr. On the right, the lowest form of each nearby phase is set against a plane through the mixture's energies. With fewer phases than elements that plane isn't unique, so the other phases' heights depend on its choice.

## The polymorphs against temperature

A polymorph is one ordered structure, or one framework with all its orderings, and states of nearly the same structure count as one. Its free energy is its static energy, with the free energy of its own orderings if it has any, plus harmonic vibrations, which for a framework are interpolated between those of up to three orderings. The symmetry copies of a framework's lowest ordering don't count as entropy in it. Polymorphs don't mix: at each temperature the crystal takes the one of lowest free energy. The harmonic estimate flatters floppy frameworks, above all when hot, and knows nothing of melting. Orderings are worked out for only a few frameworks at most, so any other polymorph has no entropy of mixing, and its free energy is an upper bound.

The polymorphs in order of free energy at 300 K, with the space group (at a tolerance of its own, so it can differ from the other tables') and the volume in Å³/atom of the lowest state, and the energy in meV per atom above the products: static, and then the free energy at 100, 300, 600 and 900 K:
S90, P-1, 26.60: +7.4; +7.2, +9.1, +30.8, +80.2 (soft modes, so its free energy is rough)
F1, P-1, 25.22: +0.2; +2.7, +9.7, +39.3, +96.0 (orderings of one framework)
F2, P-1, 25.27: +0.6; +3.1, +10.3, +40.0, +97.1 (orderings of one framework)
F3, C2/m, 25.31: +0.9; +3.4, +10.4, +39.9, +97.0 (orderings of one framework)
S20, P-1, 25.32: +1.0; +3.5, +10.5, +40.2, +97.4
S27, P-1, 25.31: +1.1; +3.6, +10.7, +40.5, +97.8
S271, P-1, 27.61: +14.2; +13.6, +13.3, +31.9, +78.2 (its lowest state is S250; soft modes, so its free energy is rough)
S212, P-1, 27.32: +12.4; +12.2, +13.9, +35.5, +84.7 (soft modes, so its free energy is rough)
S72, P-1, 25.76: +5.3; +7.8, +14.9, +44.5, +101.7
S268, P-1, 27.80: +14.7; +14.3, +15.2, +35.7, +83.8 (soft modes, so its free energy is rough)
S327, P-1, 27.87: +15.6; +14.9, +15.4, +35.1, +82.5 (soft modes, so its free energy is rough)
S265, P1, 27.34: +14.7; +14.4, +16.1, +37.6, +86.7 (soft modes, so its free energy is rough)
S269, P1, 27.21: +14.8; +14.5, +16.2, +37.6, +86.7 (soft modes, so its free energy is rough)
S270, P1, 26.88: +14.8; +14.5, +16.2, +37.8, +86.9 (soft modes, so its free energy is rough)
S301, P1, 27.19: +15.3; +15.0, +16.6, +37.9, +86.9 (soft modes, so its free energy is rough)
S184, P1, 27.12: +11.7; +12.8, +16.6, +41.5, +94.0
S100, P1, 25.48: +8.1; +10.4, +17.0, +46.0, +102.6
S111, P1, 25.22: +8.5; +10.8, +17.3, +46.2, +102.7
S125, P1, 25.32: +9.1; +11.4, +18.1, +47.2, +103.9
S126, P1, 25.23: +9.2; +11.6, +18.6, +48.1, +105.2
S458, P1, 27.87: +18.9; +18.4, +19.1, +39.3, +87.1 (soft modes, so its free energy is rough)
S130, P1, 25.37: +9.5; +12.1, +19.2, +49.0, +106.4 (vibrations borrowed from the most alike state)
S545, P1, 28.23: +21.3; +20.3, +19.4, +37.4, +83.0 (soft modes, so its free energy is rough)
S481, P1, 27.37: +19.4; +19.1, +20.2, +41.0, +89.5 (soft modes, so its free energy is rough)
S610, P1, 27.89: +23.3; +21.7, +20.2, +37.1, +81.5 (its lowest state is S604; soft modes, so its free energy is rough)
S439, P1, 26.56: +18.3; +20.2, +26.1, +54.1, +109.6
S1226, P1, 30.32: +37.3; +34.4, +29.0, +40.4, +79.4 (soft modes, so its free energy is rough)
S1407, P1, 30.95: +41.4; +38.5, +33.1, +44.5, +83.6 (soft modes, so its free energy is rough)
S1488, P21, 31.12: +44.3; +40.9, +34.5, +44.5, +82.0 (soft modes, so its free energy is rough)
S1497, P1, 30.67: +44.5; +41.3, +34.6, +44.1, +81.3 (soft modes, so its free energy is rough)

Would Li4Fe2SnBr14 split into other compounds? At each temperature in K, its lowest polymorph, that polymorph's free energy in meV per atom above the products', so that it splits where this is positive, and the reaction:
0 (static): S1, +0.2; Li4Fe2SnBr14 → 2 FeBr3 + 2 LiBr + Li2SnBr6
100: F1, +2.7; Li4Fe2SnBr14 → 2 FeBr3 + 4 LiBr + SnBr4
200: F1, +5.2; Li4Fe2SnBr14 → 2 LiBr + SnBr4 + 2 LiFeBr4
300: S90, +9.1; Li4Fe2SnBr14 → 2 LiBr + SnBr4 + 2 LiFeBr4
450: S90, +16.7; Li4Fe2SnBr14 → 2 LiBr + 2 LiFeBr4 + SnBr4 (gas)
600: S90, +30.8; Li4Fe2SnBr14 → 2 LiBr + 2 LiFeBr4 + SnBr4 (gas)
750: S271, +52.5; Li4Fe2SnBr14 → 4 LiBr + Fe2Br6 (gas) + SnBr4 (gas)
900: S271, +78.2; Li4Fe2SnBr14 → 4 LiBr + Fe2Br6 (gas) + SnBr4 (gas)

In this potential, at 100 K Li4Fe2SnBr14 is within 5 meV/atom of FeBr3, LiBr and SnBr4, which is taken as too close to call; at 200 and 300 K it is unstable, and would split into LiBr, LiFeBr4 and SnBr4; at 450 and 600 K it is unstable, and would split into LiBr, LiFeBr4 and SnBr4 gas; at 750 and 900 K it is unstable, and would split into LiBr, Fe2Br6 gas and SnBr4 gas. The products are the lowest mixture of the competing phases at each temperature, as ordered harmonic solids or ideal gases at 1 bar. There are no liquids, so a temperature at which a gas appears is rough. They form no solid solutions, which flatters a hot crystal. Nothing here says how fast it would split. Among the products at 0 K, Li2SnBr6 came from a known structure with an element swapped.

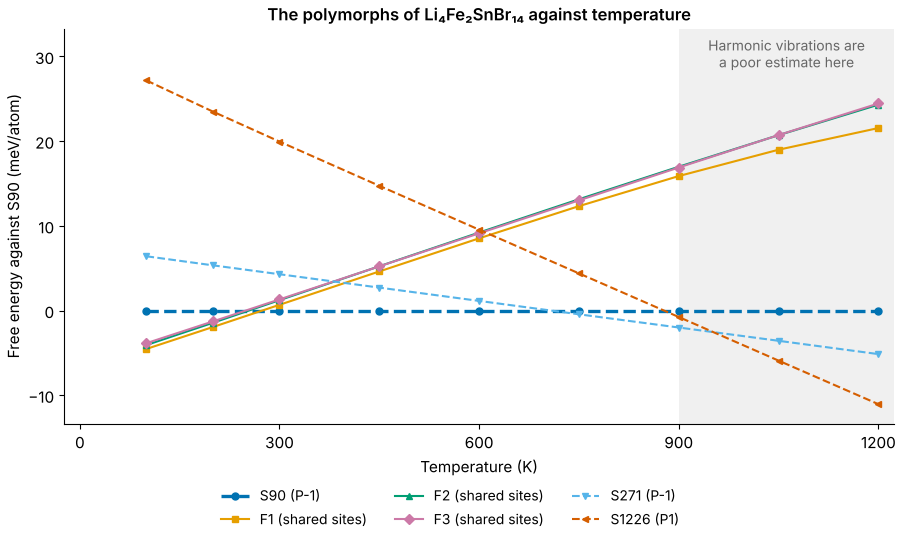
The free energies of the 6 polymorphs that come nearest to the lowest at some temperature up to 900 K, each with harmonic vibrations and any orderings of its own. The lowest is F1 from 100 to 200 K, S90 from 300 to 600 K and S271 from 750 to 900 K. The next is F1 at 300 K, 0.7 meV/atom higher, and S1226 at 900 K, 1.2 meV/atom higher. Dashed lines are rough: S90, S271 and S1226 owe much to soft modes, where the harmonic estimate is poor.

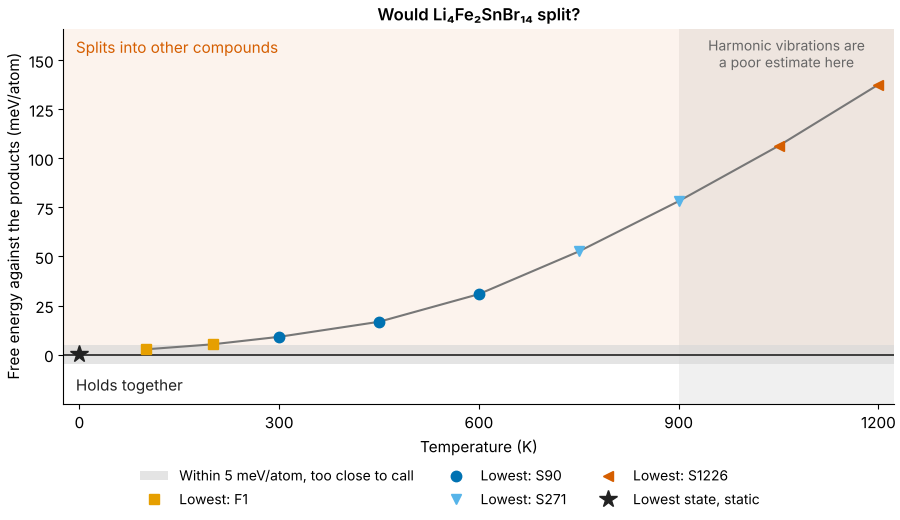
The free energy of the lowest polymorph against the lowest products at each temperature, in the learned potential with harmonic vibrations on both sides. It lies at +9.1 meV/atom at 300 K and +78.2 at 900 K. S90 and S271 owe much to soft modes, where the harmonic estimate is poor. The products are LiBr, LiFeBr4 and SnBr4 at 300 K, and LiBr, Fe2Br6 gas and SnBr4 gas at 900 K. By 1200 K they are LiBr, FeBr3 gas and SnBr4 gas. They form no solid solutions, and nothing is allowed to melt.
